# Valence photoemission: CeTm3Ga2, polymorph F1

CeTm3Ga2 is treated as an alloy, with no charges.

An X-ray ejects a valence electron from close to a nucleus, where its orbital is much as in the free atom. So the spectrum is the density of filled states, with each element's s, p, d and f parts weighted by that atomic shell's cross-section: I(E) = Σ (σ/s) × D(E), with s the share that is explained below. The weights fall at different rates as the photons harden, so two photon energies tell the orbitals apart.

The states are from r²SCAN, at a cutoff of 500 eV, on the structure that r²SCAN+rVV10 relaxed, and are repeated in LAK, a meta-GGA of another design, for an error bar. Their energies are Kohn–Sham levels, which put localised bands at too small a binding energy. Spin–orbit splitting, satellites, lifetimes and the angle of emission are left out. Spectra are broadened to 0.6 eV at half height.

A cross-section is for a whole electron, while D(E) counts only the part of each state that lies inside the atoms' spheres. So each cross-section is divided by the share of the free atom's orbital that lies inside the same sphere. That is rough where the share is small, as for a cation's empty outer shells.

Nothing bound by more than 34 eV is shown, nor these shells, which lie near that limit or are frozen in the core: Ce 5s. The line of Tm 4f is missing too, since that shell is frozen, though it would lie among these bands and could be the tallest.

Ordering of polymorph F1: F1-1, P21/m, 24 atoms, standing for orderings with 64% of the polymorph's weight at 300 K. The 4f shell of Tm is frozen in the core, without spin.

Spins in F1-1 are parallel (ferromagnetic), as relaxed, which need not be the lowest order. The cell's net moment isn't always the relaxation's in these runs: F1-1 ended with 1.7 μB in r²SCAN and 4.7 μB in LAK, where its relaxation had 4.5. Where the two functionals' differ, the difference between their peaks includes that change of spin state. No phase here has a Hubbard U.

They made up the lowest mixture of competing phases at 0 K in the learned potential of the structure search. DFT may favour another mixture, so a sample that split could hold other phases, with other spectra.

The cross-sections are calculated for free atoms in their ground configurations, in the Hartree–Fock–Slater model, without relativity. For each electron of a shell l they are σ = (4π²αω/3)[l R(l − 1)² + (l + 1) R(l + 1)²]/(2l + 1), with R the radial dipole integral to the continuum. Each orbital is given the cross-section of the element's outermost shell of that kind. Where the filled s or p shell beneath is in the valence too, states within 6 eV of that deep band's peak are given the deep shell's cross-section instead. A d or f part with no such shell in the valence is mostly the neighbours' tails, and gets no weight.

| Shell | Level in the free atom (eV) | Barns per electron at 1.5 keV | Barns per electron at 6 keV | Radius set for the sphere (Å) | Share inside it |
| --- | --- | --- | --- | --- | --- |
| Ga 4s | -11.4 | 585 | 32.7 | 1.22 | 0.576 |
| Ga 4p | -4.9 | 236 | 5.33 | 1.22 | 0.267 |
| Ga 3d | -27.8 | 1440 | 7.24 | 1.22 | 0.994 |
| Ce 6s | -4.9 | 177 | 12.4 | 1.45 | 0.105 |
| Ce 6p | -2.9 | 85.3 | 4.38 | 1.45 | 0.032 |
| Ce 5p | -27.1 | 1630 | 83.6 | 1.45 | 0.942 |
| Ce 5d | -6.2 | 756 | 13.9 | 1.45 | 0.654 |
| Ce 4f | -16.9 | 1170 | 4.2 | 1.45 | 0.994 |
| Tm 6s | -5.1 | 171 | 12.8 | 1.45 | 0.152 |
| Tm 6p | -2.9 | 71.3 | 4.45 | 1.45 | 0.036 |
| Tm 5p | -30.3 | 1970 | 123 | 1.45 | 0.975 |
| Tm 5d | -4.0 | 703 | 18.8 | 1.45 | 0.616 |

## CeTm3Ga2, polymorph F1, ordering F1-1

In r²SCAN, on a 8×4×3 mesh, the Fermi level is at 5.3086 eV. The settings and the last cycles are below, and then, as a sample of VASP's projections, those of the highest filled band of spin up at the first k-point. The atoms are 8 Ga, 4 Ce, 12 Tm, in that order.

```
ENCUT = 500
ISMEAR = 0
SIGMA = 0.1
ISPIN = 2
METAGGA = R2SCAN
LORBIT = 1
RWIGS = 1.22 1.45 1.45

       N       E                     dE             d eps       ncg     rms          rms(c)
DAV:  95    -0.647971348950E+03   -0.13151E-03   -0.21722E-04 26238   0.394E-02    0.222E+00
DAV:  96    -0.647971354514E+03   -0.55643E-05   -0.33235E-05 18232   0.231E-02
   1 F= -.64797135E+03 E0= -.64790691E+03  d E =-.128893E+00  mag=     1.6985

band   131 # energy    5.28455097 # occ.  0.63320140
ion      s     py     pz     px    dxy    dyz    dz2    dxz  x2-y2  fy3x2   fxyz   fyz2    fz3   fxz2   fzx2    fx3    tot
    1  0.000  0.001  0.000  0.000  0.000  0.001  0.000  0.000  0.000  0.000  0.000  0.000  0.000  0.000  0.000  0.000  0.002
    2  0.000  0.000  0.000  0.000  0.000  0.000  0.000  0.000  0.000  0.000  0.000  0.000  0.000  0.000  0.000  0.000  0.000
    3  0.000  0.001  0.000  0.000  0.000  0.001  0.000  0.000  0.000  0.000  0.000  0.000  0.000  0.000  0.000  0.000  0.002
    4  0.000  0.000  0.000  0.000  0.000  0.000  0.000  0.000  0.000  0.000  0.000  0.000  0.000  0.000  0.000  0.000  0.000
    5  0.000  0.001  0.000  0.000  0.000  0.000  0.000  0.000  0.000  0.000  0.000  0.000  0.000  0.000  0.000  0.000  0.001
    6  0.000  0.001  0.000  0.000  0.001  0.001  0.000  0.000  0.000  0.000  0.000  0.000  0.000  0.000  0.000  0.000  0.003
    7  0.000  0.001  0.000  0.000  0.000  0.000  0.000  0.000  0.000  0.000  0.000  0.000  0.000  0.000  0.000  0.000  0.001
    8  0.000  0.001  0.000  0.000  0.001  0.001  0.000  0.000  0.000  0.000  0.000  0.000  0.000  0.000  0.000  0.000  0.003
    9  0.000  0.000  0.000  0.000  0.001  0.004  0.000  0.000  0.000  0.088  0.013  0.069  0.000  0.000  0.000  0.000  0.175
   10  0.000  0.000  0.000  0.000  0.008  0.003  0.000  0.000  0.000  0.008  0.003  0.015  0.000  0.000  0.000  0.000  0.036
   11  0.000  0.000  0.000  0.000  0.008  0.003  0.000  0.000  0.000  0.008  0.003  0.015  0.000  0.000  0.000  0.000  0.036
   12  0.000  0.000  0.000  0.000  0.001  0.004  0.000  0.000  0.000  0.088  0.013  0.069  0.000  0.000  0.000  0.000  0.175
   13  0.000  0.000  0.000  0.000  0.001  0.047  0.000  0.000  0.000  0.000  0.000  0.000  0.000  0.000  0.000  0.000  0.048
   14  0.000  0.001  0.000  0.000  0.021  0.007  0.000  0.000  0.000  0.000  0.000  0.000  0.000  0.000  0.000  0.000  0.030
   15  0.000  0.002  0.000  0.000  0.004  0.000  0.000  0.000  0.000  0.000  0.000  0.000  0.000  0.000  0.000  0.000  0.007
   16  0.000  0.000  0.000  0.000  0.001  0.047  0.000  0.000  0.000  0.000  0.000  0.000  0.000  0.000  0.000  0.000  0.048
   17  0.000  0.000  0.000  0.000  0.006  0.000  0.000  0.000  0.000  0.000  0.000  0.000  0.000  0.000  0.000  0.000  0.007
   18  0.000  0.001  0.000  0.000  0.021  0.007  0.000  0.000  0.000  0.000  0.000  0.000  0.000  0.000  0.000  0.000  0.030
   19  0.000  0.000  0.000  0.000  0.000  0.009  0.000  0.000  0.000  0.000  0.000  0.000  0.000  0.000  0.000  0.000  0.010
   20  0.000  0.000  0.000  0.000  0.007  0.022  0.000  0.000  0.000  0.000  0.000  0.000  0.000  0.000  0.000  0.000  0.029
   21  0.000  0.000  0.000  0.000  0.007  0.022  0.000  0.000  0.000  0.000  0.000  0.000  0.000  0.000  0.000  0.000  0.029
   22  0.000  0.000  0.000  0.000  0.000  0.009  0.000  0.000  0.000  0.000  0.000  0.000  0.000  0.000  0.000  0.000  0.010
   23  0.000  0.002  0.000  0.000  0.004  0.000  0.000  0.000  0.000  0.000  0.000  0.000  0.000  0.000  0.000  0.000  0.007
   24  0.000  0.000  0.000  0.000  0.006  0.000  0.000  0.000  0.000  0.000  0.000  0.000  0.000  0.000  0.000  0.000  0.007
tot    0.000  0.015  0.000  0.000  0.101  0.189  0.000  0.000  0.000  0.192  0.032  0.168  0.000  0.000  0.000  0.000  0.696
```

In LAK, on a 8×4×3 mesh, the Fermi level is at 5.5661 eV. The settings and the last cycles are below, and then, as a sample of VASP's projections, those of the highest filled band of spin up at the first k-point. The atoms are 8 Ga, 4 Ce, 12 Tm, in that order.

```
ENCUT = 500
ISMEAR = 0
SIGMA = 0.1
ISPIN = 2
METAGGA = LAK
LORBIT = 1
RWIGS = 1.22 1.45 1.45

       N       E                     dE             d eps       ncg     rms          rms(c)
DAV:  88     0.893408480883E+03    0.89839E-04   -0.15195E-04 23752   0.564E-02    0.616E-01
DAV:  89     0.893408475424E+03   -0.54586E-05   -0.18899E-05 18224   0.221E-02
   1 F= 0.89340848E+03 E0= 0.89345496E+03  d E =-.929614E-01  mag=     4.7164

band   132 # energy    5.52390131 # occ.  0.72454852
ion      s     py     pz     px    dxy    dyz    dz2    dxz  x2-y2  fy3x2   fxyz   fyz2    fz3   fxz2   fzx2    fx3    tot
    1  0.000  0.000  0.000  0.000  0.000  0.000  0.000  0.000  0.000  0.000  0.000  0.000  0.000  0.000  0.000  0.000  0.001
    2  0.001  0.000  0.001  0.001  0.000  0.000  0.000  0.000  0.000  0.000  0.000  0.000  0.000  0.000  0.000  0.000  0.003
    3  0.000  0.000  0.000  0.000  0.000  0.000  0.000  0.000  0.000  0.000  0.000  0.000  0.000  0.000  0.000  0.000  0.001
    4  0.001  0.000  0.001  0.001  0.000  0.000  0.000  0.000  0.000  0.000  0.000  0.000  0.000  0.000  0.000  0.000  0.003
    5  0.000  0.000  0.000  0.000  0.000  0.000  0.000  0.000  0.000  0.000  0.000  0.000  0.000  0.000  0.000  0.000  0.001
    6  0.001  0.000  0.000  0.003  0.000  0.000  0.000  0.000  0.000  0.000  0.000  0.000  0.000  0.000  0.000  0.000  0.004
    7  0.000  0.000  0.000  0.000  0.000  0.000  0.000  0.000  0.000  0.000  0.000  0.000  0.000  0.000  0.000  0.000  0.001
    8  0.001  0.000  0.000  0.003  0.000  0.000  0.000  0.000  0.000  0.000  0.000  0.000  0.000  0.000  0.000  0.000  0.004
    9  0.002  0.000  0.000  0.000  0.000  0.000  0.003  0.003  0.000  0.000  0.000  0.000  0.001  0.001  0.004  0.000  0.015
   10  0.000  0.000  0.000  0.000  0.000  0.000  0.001  0.001  0.000  0.000  0.000  0.000  0.004  0.230  0.128  0.027  0.390
   11  0.000  0.000  0.000  0.000  0.000  0.000  0.001  0.001  0.000  0.000  0.000  0.000  0.004  0.230  0.128  0.027  0.390
   12  0.002  0.000  0.000  0.000  0.000  0.000  0.003  0.003  0.000  0.000  0.000  0.000  0.001  0.001  0.004  0.000  0.015
   13  0.001  0.000  0.000  0.000  0.000  0.000  0.000  0.000  0.002  0.000  0.000  0.000  0.000  0.000  0.000  0.000  0.004
   14  0.000  0.000  0.001  0.000  0.000  0.000  0.003  0.002  0.001  0.000  0.000  0.000  0.000  0.000  0.000  0.000  0.007
   15  0.000  0.000  0.000  0.000  0.000  0.000  0.000  0.001  0.000  0.000  0.000  0.000  0.000  0.000  0.000  0.000  0.001
   16  0.001  0.000  0.000  0.000  0.000  0.000  0.000  0.000  0.002  0.000  0.000  0.000  0.000  0.000  0.000  0.000  0.004
   17  0.001  0.000  0.000  0.001  0.000  0.000  0.001  0.001  0.000  0.000  0.000  0.000  0.000  0.000  0.000  0.000  0.004
   18  0.000  0.000  0.001  0.000  0.000  0.000  0.003  0.002  0.001  0.000  0.000  0.000  0.000  0.000  0.000  0.000  0.007
   19  0.000  0.000  0.000  0.000  0.000  0.000  0.000  0.000  0.000  0.000  0.000  0.000  0.000  0.000  0.000  0.000  0.001
   20  0.000  0.000  0.000  0.000  0.000  0.000  0.000  0.000  0.001  0.000  0.000  0.000  0.000  0.000  0.000  0.000  0.002
   21  0.000  0.000  0.000  0.000  0.000  0.000  0.000  0.000  0.001  0.000  0.000  0.000  0.000  0.000  0.000  0.000  0.002
   22  0.000  0.000  0.000  0.000  0.000  0.000  0.000  0.000  0.000  0.000  0.000  0.000  0.000  0.000  0.000  0.000  0.001
   23  0.000  0.000  0.000  0.000  0.000  0.000  0.000  0.001  0.000  0.000  0.000  0.000  0.000  0.000  0.000  0.000  0.001
   24  0.001  0.000  0.000  0.001  0.000  0.000  0.001  0.001  0.000  0.000  0.000  0.000  0.000  0.000  0.000  0.000  0.004
tot    0.015  0.000  0.005  0.011  0.000  0.000  0.018  0.017  0.010  0.000  0.000  0.000  0.009  0.462  0.265  0.054  0.867
```

The filled states of r²SCAN, per eV and atom, summed from VASP's projections with a Gaussian of standard deviation 0.15 eV, and the two spectra in barns per eV and atom, are below. Rows with next to no filled states are left out.

| Binding energy (eV) | Ga s | Ga p | Ga d | Ce s | Ce p | Ce d | Ce f | Tm s | Tm p | Tm d | At 1.5 keV | At 6 keV |
| --- | --- | --- | --- | --- | --- | --- | --- | --- | --- | --- | --- | --- |
| -0.4 | 0.000 | 0.000 | 0.000 | 0.000 | 0.000 | 0.000 | 0.004 | 0.000 | 0.000 | 0.001 | 48.9 | 0.743 |
| -0.2 | 0.000 | 0.003 | 0.001 | 0.000 | 0.000 | 0.006 | 0.047 | 0.001 | 0.002 | 0.018 | 157 | 2.55 |
| 0.0 | 0.001 | 0.014 | 0.003 | 0.001 | 0.002 | 0.027 | 0.160 | 0.003 | 0.007 | 0.079 | 321 | 5.63 |
| 0.2 | 0.002 | 0.028 | 0.005 | 0.002 | 0.004 | 0.054 | 0.200 | 0.006 | 0.015 | 0.137 | 445 | 8.64 |
| 0.4 | 0.003 | 0.041 | 0.005 | 0.002 | 0.005 | 0.059 | 0.137 | 0.007 | 0.019 | 0.133 | 474 | 10.4 |
| 0.6 | 0.003 | 0.062 | 0.004 | 0.001 | 0.006 | 0.052 | 0.082 | 0.007 | 0.022 | 0.121 | 457 | 11.3 |
| 0.8 | 0.003 | 0.085 | 0.003 | 0.002 | 0.007 | 0.053 | 0.059 | 0.007 | 0.026 | 0.138 | 453 | 12.3 |
| 1.0 | 0.003 | 0.100 | 0.003 | 0.002 | 0.007 | 0.057 | 0.044 | 0.008 | 0.029 | 0.150 | 452 | 13 |
| 1.2 | 0.002 | 0.098 | 0.003 | 0.003 | 0.007 | 0.054 | 0.031 | 0.008 | 0.029 | 0.132 | 437 | 13 |
| 1.4 | 0.002 | 0.098 | 0.002 | 0.004 | 0.007 | 0.052 | 0.021 | 0.010 | 0.027 | 0.123 | 418 | 12.8 |
| 1.6 | 0.003 | 0.102 | 0.002 | 0.006 | 0.007 | 0.059 | 0.017 | 0.013 | 0.025 | 0.126 | 398 | 12.4 |
| 1.8 | 0.003 | 0.092 | 0.002 | 0.005 | 0.005 | 0.061 | 0.012 | 0.015 | 0.021 | 0.110 | 355 | 11.3 |
| 2.0 | 0.004 | 0.068 | 0.002 | 0.004 | 0.003 | 0.044 | 0.007 | 0.018 | 0.016 | 0.081 | 285 | 9.44 |
| 2.2 | 0.005 | 0.045 | 0.001 | 0.003 | 0.002 | 0.024 | 0.003 | 0.020 | 0.011 | 0.054 | 212 | 7.5 |
| 2.4 | 0.005 | 0.031 | 0.001 | 0.003 | 0.002 | 0.014 | 0.002 | 0.019 | 0.008 | 0.035 | 165 | 6.31 |
| 2.6 | 0.008 | 0.031 | 0.001 | 0.003 | 0.002 | 0.013 | 0.002 | 0.022 | 0.008 | 0.031 | 156 | 6.31 |
| 2.8 | 0.010 | 0.042 | 0.001 | 0.003 | 0.003 | 0.016 | 0.002 | 0.032 | 0.009 | 0.038 | 170 | 7.14 |
| 3.0 | 0.011 | 0.044 | 0.001 | 0.003 | 0.003 | 0.015 | 0.002 | 0.039 | 0.010 | 0.038 | 181 | 7.83 |
| 3.2 | 0.012 | 0.042 | 0.001 | 0.003 | 0.003 | 0.014 | 0.002 | 0.042 | 0.009 | 0.034 | 177 | 7.87 |
| 3.4 | 0.011 | 0.039 | 0.001 | 0.003 | 0.003 | 0.011 | 0.001 | 0.044 | 0.008 | 0.030 | 154 | 7.08 |
| 3.6 | 0.007 | 0.026 | 0.000 | 0.001 | 0.002 | 0.006 | 0.001 | 0.034 | 0.006 | 0.020 | 114 | 5.38 |
| 3.8 | 0.003 | 0.014 | 0.000 | 0.001 | 0.001 | 0.003 | 0.000 | 0.020 | 0.003 | 0.010 | 67.5 | 3.26 |
| 4.0 | 0.001 | 0.004 | 0.000 | 0.000 | 0.000 | 0.001 | 0.000 | 0.007 | 0.001 | 0.003 | 30.3 | 1.49 |
| 4.2 | 0.000 | 0.001 | 0.000 | 0.000 | 0.000 | 0.000 | 0.000 | 0.001 | 0.000 | 0.000 | 9.68 | 0.481 |
| 5.6 | 0.001 | 0.000 | 0.000 | 0.000 | 0.000 | 0.000 | 0.000 | 0.000 | 0.000 | 0.000 | 27.3 | 1.43 |
| 5.8 | 0.030 | 0.000 | 0.000 | 0.000 | 0.001 | 0.001 | 0.000 | 0.001 | 0.002 | 0.004 | 99.4 | 5.21 |
| 6.0 | 0.163 | 0.001 | 0.000 | 0.001 | 0.005 | 0.006 | 0.001 | 0.004 | 0.009 | 0.020 | 220 | 11.6 |
| 6.2 | 0.284 | 0.001 | 0.000 | 0.001 | 0.008 | 0.010 | 0.001 | 0.008 | 0.017 | 0.032 | 308 | 16.3 |
| 6.4 | 0.228 | 0.001 | 0.000 | 0.002 | 0.006 | 0.007 | 0.001 | 0.012 | 0.016 | 0.022 | 295 | 15.8 |
| 6.6 | 0.135 | 0.001 | 0.000 | 0.001 | 0.003 | 0.003 | 0.000 | 0.012 | 0.010 | 0.010 | 217 | 11.8 |
| 6.8 | 0.081 | 0.001 | 0.000 | 0.001 | 0.002 | 0.001 | 0.000 | 0.011 | 0.006 | 0.004 | 144 | 8.06 |
| 7.0 | 0.062 | 0.001 | 0.000 | 0.001 | 0.001 | 0.001 | 0.000 | 0.012 | 0.005 | 0.002 | 100 | 5.74 |
| 7.2 | 0.046 | 0.001 | 0.000 | 0.001 | 0.001 | 0.000 | 0.000 | 0.010 | 0.003 | 0.001 | 74.8 | 4.35 |
| 7.4 | 0.034 | 0.001 | 0.000 | 0.001 | 0.001 | 0.000 | 0.000 | 0.009 | 0.002 | 0.001 | 58 | 3.42 |
| 7.6 | 0.031 | 0.000 | 0.000 | 0.001 | 0.001 | 0.000 | 0.000 | 0.009 | 0.001 | 0.000 | 45.6 | 2.72 |
| 7.8 | 0.021 | 0.000 | 0.000 | 0.000 | 0.000 | 0.000 | 0.000 | 0.007 | 0.001 | 0.000 | 33.6 | 2.02 |
| 8.0 | 0.014 | 0.000 | 0.000 | 0.000 | 0.000 | 0.000 | 0.000 | 0.005 | 0.000 | 0.000 | 21.6 | 1.31 |
| 8.2 | 0.005 | 0.000 | 0.000 | 0.000 | 0.000 | 0.000 | 0.000 | 0.002 | 0.000 | 0.000 | 10.9 | 0.666 |
| 8.4 | 0.001 | 0.000 | 0.000 | 0.000 | 0.000 | 0.000 | 0.000 | 0.000 | 0.000 | 0.000 | 3.84 | 0.235 |
| 14.0 | 0.000 | 0.000 | 0.062 | 0.000 | 0.000 | 0.000 | 0.000 | 0.000 | 0.000 | 0.000 | 1260 | 6.43 |
| 14.2 | 0.000 | 0.000 | 1.576 | 0.000 | 0.001 | 0.000 | 0.000 | 0.000 | 0.000 | 0.000 | 4010 | 20.4 |
| 14.4 | 0.000 | 0.000 | 7.325 | 0.000 | 0.006 | 0.000 | 0.000 | 0.000 | 0.001 | 0.001 | 6950 | 35.4 |
| 14.6 | 0.000 | 0.000 | 6.286 | 0.000 | 0.004 | 0.000 | 0.000 | 0.000 | 0.001 | 0.001 | 6580 | 33.5 |
| 14.8 | 0.000 | 0.000 | 0.996 | 0.000 | 0.001 | 0.000 | 0.000 | 0.000 | 0.000 | 0.000 | 3400 | 17.3 |
| 15.0 | 0.000 | 0.000 | 0.029 | 0.000 | 0.000 | 0.000 | 0.000 | 0.000 | 0.000 | 0.000 | 959 | 4.88 |
| 16.8 | 0.000 | 0.000 | 0.000 | 0.000 | 0.007 | 0.000 | 0.000 | 0.000 | 0.000 | 0.000 | 87.3 | 4.46 |
| 17.0 | 0.000 | 0.000 | 0.000 | 0.000 | 0.100 | 0.000 | 0.000 | 0.000 | 0.000 | 0.000 | 268 | 13.7 |
| 17.2 | 0.000 | 0.000 | 0.001 | 0.000 | 0.351 | 0.001 | 0.000 | 0.000 | 0.000 | 0.000 | 510 | 26 |
| 17.4 | 0.000 | 0.000 | 0.001 | 0.000 | 0.446 | 0.001 | 0.000 | 0.000 | 0.000 | 0.000 | 660 | 33.8 |
| 17.6 | 0.000 | 0.000 | 0.001 | 0.000 | 0.373 | 0.001 | 0.000 | 0.000 | 0.000 | 0.000 | 686 | 35.1 |
| 17.8 | 0.000 | 0.000 | 0.001 | 0.000 | 0.395 | 0.000 | 0.000 | 0.000 | 0.000 | 0.000 | 678 | 34.7 |
| 18.0 | 0.000 | 0.000 | 0.001 | 0.000 | 0.396 | 0.000 | 0.000 | 0.000 | 0.000 | 0.000 | 661 | 33.8 |
| 18.2 | 0.000 | 0.000 | 0.001 | 0.000 | 0.347 | 0.000 | 0.000 | 0.000 | 0.000 | 0.000 | 621 | 31.8 |
| 18.4 | 0.001 | 0.000 | 0.001 | 0.000 | 0.358 | 0.000 | 0.000 | 0.000 | 0.000 | 0.000 | 555 | 28.4 |
| 18.6 | 0.000 | 0.000 | 0.000 | 0.000 | 0.225 | 0.000 | 0.000 | 0.000 | 0.000 | 0.000 | 479 | 24.5 |
| 18.8 | 0.000 | 0.000 | 0.000 | 0.001 | 0.245 | 0.000 | 0.000 | 0.000 | 0.000 | 0.000 | 462 | 23.7 |
| 19.0 | 0.000 | 0.000 | 0.000 | 0.001 | 0.288 | 0.001 | 0.000 | 0.000 | 0.000 | 0.000 | 511 | 26.2 |
| 19.2 | 0.000 | 0.000 | 0.000 | 0.000 | 0.363 | 0.001 | 0.000 | 0.000 | 0.000 | 0.000 | 539 | 27.6 |
| 19.4 | 0.000 | 0.000 | 0.000 | 0.000 | 0.321 | 0.001 | 0.000 | 0.000 | 0.000 | 0.000 | 442 | 22.6 |
| 19.6 | 0.000 | 0.000 | 0.000 | 0.000 | 0.095 | 0.000 | 0.000 | 0.000 | 0.000 | 0.000 | 242 | 12.4 |
| 19.8 | 0.000 | 0.000 | 0.000 | 0.000 | 0.007 | 0.000 | 0.000 | 0.000 | 0.000 | 0.000 | 81 | 4.14 |
| 25.8 | 0.000 | 0.000 | 0.000 | 0.000 | 0.000 | 0.000 | 0.000 | 0.000 | 0.010 | 0.000 | 532 | 33.3 |
| 26.0 | 0.000 | 0.000 | 0.000 | 0.000 | 0.000 | 0.000 | 0.000 | 0.000 | 0.345 | 0.000 | 2120 | 133 |
| 26.2 | 0.000 | 0.000 | 0.000 | 0.000 | 0.000 | 0.000 | 0.000 | 0.000 | 2.526 | 0.000 | 5010 | 313 |
| 26.4 | 0.000 | 0.000 | 0.000 | 0.000 | 0.000 | 0.000 | 0.000 | 0.000 | 4.808 | 0.000 | 7310 | 458 |
| 26.6 | 0.000 | 0.000 | 0.000 | 0.000 | 0.000 | 0.000 | 0.000 | 0.000 | 4.139 | 0.000 | 6990 | 437 |
| 26.8 | 0.000 | 0.000 | 0.000 | 0.000 | 0.000 | 0.000 | 0.000 | 0.000 | 2.158 | 0.000 | 4510 | 282 |
| 27.0 | 0.000 | 0.000 | 0.000 | 0.000 | 0.000 | 0.000 | 0.000 | 0.000 | 0.421 | 0.000 | 1940 | 121 |
| 27.2 | 0.000 | 0.000 | 0.000 | 0.000 | 0.000 | 0.000 | 0.000 | 0.000 | 0.020 | 0.000 | 525 | 32.9 |

The peaks at 1.5 keV are below. A peak's place in LAK is the energy that has the same share of the electrons above it.

| Phase | Binding energy (eV) | In LAK (eV) | Height (b/eV per atom) | Made of |
| --- | --- | --- | --- | --- |
| F1-1 | 0.4 ± 0.1 | 0.5 | 474 | Ce f 33%, Tm d 31%, Ce d 13% |
| F1-1 | 3.0 ± 0.2 | 3.2 | 181 | Tm s 23%, Tm d 23%, Ga p 20%, Tm p 10% |
| F1-1 | 6.3 ± 0.1 | 6.4 | 314 | Ga s 71% |
| F1-1 | 14.5 ± 0.1 | 14.6 | 7290 | Ga d 100% |
| F1-1 | 17.6 ± <0.1 | 17.6 | 686 | Ce p 99% |
| F1-1 | 19.2 ± <0.1 | 19.2 | 539 | Ce p 99% |
| F1-1 | 26.5 ± <0.1 | 26.5 | 7520 | Tm p 100% |

## Ce, a competing phase

In r²SCAN, on a 14×14×14 mesh, the Fermi level is at 10.4042 eV. The settings and the last cycles are below, and then, as a sample of VASP's projections, those of the highest filled band at the first k-point. The atoms are 1 Ce, in that order.

```
ENCUT = 500
ISMEAR = 0
SIGMA = 0.1
METAGGA = R2SCAN
LORBIT = 1
RWIGS = 1.45

       N       E                     dE             d eps       ncg     rms          rms(c)
DAV:   7    -0.308303629719E+02    0.99044E-05   -0.20567E-05  3608   0.478E-02    0.458E-03
DAV:   8    -0.308303633070E+02   -0.33512E-06   -0.11192E-06  3240   0.941E-03
   1 F= -.30830363E+02 E0= -.30827219E+02  d E =-.628909E-02

band     6 # energy    9.97580654 # occ.  2.00000000
ion      s     py     pz     px    dxy    dyz    dz2    dxz  x2-y2  fy3x2   fxyz   fyz2    fz3   fxz2   fzx2    fx3    tot
    1  0.000  0.000  0.000  0.000  0.000  0.000  0.000  0.000  0.000  0.000  0.866  0.000  0.000  0.000  0.000  0.000  0.866
```

In LAK, on a 14×14×14 mesh, the Fermi level is at 10.7632 eV. The settings and the last cycles are below, and then, as a sample of VASP's projections, those of the highest filled band at the first k-point. The atoms are 1 Ce, in that order.

```
ENCUT = 500
ISMEAR = 0
SIGMA = 0.1
METAGGA = LAK
LORBIT = 1
RWIGS = 1.45

       N       E                     dE             d eps       ncg     rms          rms(c)
DAV:   7     0.371311213488E+02    0.13272E-05   -0.55276E-05  4920   0.695E-02    0.250E-02
DAV:   8     0.371311203823E+02   -0.96652E-06   -0.65938E-06  3960   0.255E-02
   1 F= 0.37131120E+02 E0= 0.37133495E+02  d E =-.474989E-02

band     6 # energy   10.20566438 # occ.  2.00000000
ion      s     py     pz     px    dxy    dyz    dz2    dxz  x2-y2  fy3x2   fxyz   fyz2    fz3   fxz2   fzx2    fx3    tot
    1  0.000  0.000  0.000  0.000  0.000  0.000  0.000  0.000  0.000  0.000  0.861  0.000  0.000  0.000  0.000  0.000  0.861
```

The filled states of r²SCAN, per eV and atom, summed from VASP's projections with a Gaussian of standard deviation 0.15 eV, and the two spectra in barns per eV and atom, are below. Rows with next to no filled states are left out.

| Binding energy (eV) | Ce s | Ce p | Ce d | Ce f | At 1.5 keV | At 6 keV |
| --- | --- | --- | --- | --- | --- | --- |
| -0.4 | 0.000 | 0.000 | 0.001 | 0.007 | 80.9 | 1.02 |
| -0.2 | 0.003 | 0.004 | 0.020 | 0.082 | 287 | 3.72 |
| 0.0 | 0.011 | 0.021 | 0.123 | 0.351 | 665 | 8.77 |
| 0.2 | 0.020 | 0.041 | 0.259 | 0.664 | 1070 | 14.3 |
| 0.4 | 0.026 | 0.045 | 0.311 | 0.772 | 1330 | 18.1 |
| 0.6 | 0.028 | 0.043 | 0.371 | 0.746 | 1390 | 20.1 |
| 0.8 | 0.029 | 0.049 | 0.453 | 0.581 | 1310 | 21 |
| 1.0 | 0.032 | 0.044 | 0.426 | 0.363 | 1180 | 21.3 |
| 1.2 | 0.045 | 0.037 | 0.430 | 0.294 | 1130 | 22.8 |
| 1.4 | 0.068 | 0.041 | 0.566 | 0.302 | 1170 | 25.5 |
| 1.6 | 0.073 | 0.043 | 0.657 | 0.245 | 1170 | 26.5 |
| 1.8 | 0.062 | 0.032 | 0.607 | 0.174 | 1020 | 23.6 |
| 2.0 | 0.045 | 0.019 | 0.431 | 0.092 | 773 | 18 |
| 2.2 | 0.027 | 0.010 | 0.306 | 0.048 | 549 | 12.8 |
| 2.4 | 0.019 | 0.007 | 0.274 | 0.035 | 392 | 8.96 |
| 2.6 | 0.010 | 0.004 | 0.165 | 0.016 | 269 | 6.05 |
| 2.8 | 0.006 | 0.002 | 0.119 | 0.008 | 177 | 3.95 |
| 3.0 | 0.004 | 0.002 | 0.077 | 0.004 | 112 | 2.52 |
| 3.2 | 0.003 | 0.001 | 0.043 | 0.001 | 64.9 | 1.48 |
| 3.4 | 0.001 | 0.000 | 0.019 | 0.000 | 31.4 | 0.72 |
| 3.6 | 0.000 | 0.000 | 0.003 | 0.000 | 11.4 | 0.261 |
| 16.2 | 0.000 | 0.002 | 0.000 | 0.000 | 92.9 | 4.76 |
| 16.4 | 0.000 | 0.068 | 0.000 | 0.000 | 406 | 20.8 |
| 16.6 | 0.000 | 0.485 | 0.000 | 0.000 | 1160 | 59.4 |
| 16.8 | 0.000 | 1.321 | 0.001 | 0.001 | 2320 | 119 |
| 17.0 | 0.001 | 2.203 | 0.003 | 0.002 | 3480 | 178 |
| 17.2 | 0.001 | 2.633 | 0.005 | 0.003 | 4190 | 214 |
| 17.4 | 0.001 | 2.582 | 0.007 | 0.003 | 4330 | 222 |
| 17.6 | 0.002 | 2.429 | 0.008 | 0.003 | 4060 | 208 |
| 17.8 | 0.002 | 2.112 | 0.008 | 0.003 | 3480 | 178 |
| 18.0 | 0.002 | 1.468 | 0.007 | 0.002 | 2760 | 141 |
| 18.2 | 0.003 | 1.163 | 0.006 | 0.001 | 2180 | 112 |
| 18.4 | 0.003 | 1.028 | 0.005 | 0.001 | 1830 | 93.9 |
| 18.6 | 0.003 | 0.923 | 0.004 | 0.001 | 1620 | 83 |
| 18.8 | 0.004 | 0.784 | 0.003 | 0.000 | 1550 | 79.2 |
| 19.0 | 0.005 | 0.826 | 0.002 | 0.000 | 1780 | 91.3 |
| 19.2 | 0.006 | 1.384 | 0.004 | 0.001 | 2310 | 118 |
| 19.4 | 0.005 | 1.848 | 0.005 | 0.001 | 2620 | 134 |
| 19.6 | 0.003 | 1.464 | 0.003 | 0.001 | 2280 | 117 |
| 19.8 | 0.001 | 0.781 | 0.001 | 0.000 | 1480 | 76 |
| 20.0 | 0.000 | 0.313 | 0.000 | 0.000 | 736 | 37.7 |
| 20.2 | 0.000 | 0.069 | 0.000 | 0.000 | 275 | 14.1 |
| 20.4 | 0.000 | 0.005 | 0.000 | 0.000 | 72.4 | 3.71 |

The peaks at 1.5 keV are below. A peak's place in LAK is the energy that has the same share of the electrons above it.

| Phase | Binding energy (eV) | In LAK (eV) | Height (b/eV per atom) | Made of |
| --- | --- | --- | --- | --- |
| Ce | 0.6 ± 0.1 | 0.7 | 1390 | Ce f 57%, Ce d 31% |
| Ce | 1.5 ± 0.1 | 1.6 | 1190 | Ce d 56%, Ce f 26% |
| Ce | 17.4 ± 0.2 | 17.6 | 4330 | Ce p 100% |
| Ce | 19.4 ± 0.2 | 19.6 | 2620 | Ce p 99% |

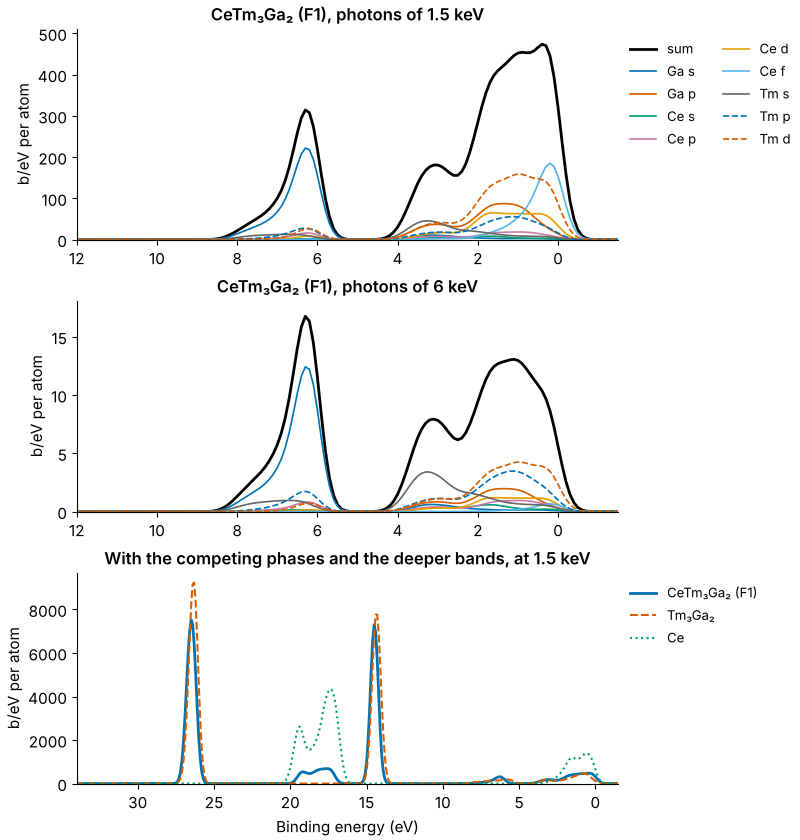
The valence photoemission of CeTm3Ga2 (F1) in r²SCAN without spin–orbit coupling, by orbital at two photon energies, and beside its competing phases. Each crystal's energies are counted from its own valence top, or Fermi level if it has no gap, and lines are drawn 0.6 eV wide. The first two panels are scaled to the upper band, so a deeper peak may run off them.

## Wall times

Each is the whole time from the start to the converged result. Like runs can differ several times over from one machine to another.

```
VASP, r²SCAN, valence states, CeTm3Ga2 (F1-1), 24 atoms, 500 eV, 8×4×3 k-points: 174.8 min on 16 virtual CPU cores (AMD EPYC)
VASP, LAK, valence states, CeTm3Ga2 (F1-1), 24 atoms, 500 eV, 8×4×3 k-points: 252.4 min on 16 virtual CPU cores (AMD EPYC)
VASP, r²SCAN, valence states, Ce, 1 atoms, 500 eV, 14×14×14 k-points: 0.25 min on 16 virtual CPU cores (AMD EPYC)
VASP, LAK, valence states, Ce, 1 atoms, 500 eV, 14×14×14 k-points: 0.35 min on 16 virtual CPU cores (AMD EPYC)
```
